# The electronic structure of Lu9Nb2Tl, state by state

Lu9Nb2Tl is treated as an alloy, with no charges. A search with a learned interatomic potential found its low states, of which a few were chosen to stand for the rest. Except for F1-1, F3-153 and S87, whose runs took no relaxation step, the states were relaxed in DFT (VASP 6.6.1, r²SCAN+rVV10, PAW, a cutoff of 600 eV, no spin-orbit coupling and no U), keeping their symmetry. All were picked by the potential's energies, as the lowest states of the close polymorphs and of some unlike ones, with samples of the orderings, so some low states are left out. The relaxations used a coarser k-mesh than the final energies and bands. A structure is given by its space group, its conventional cell in Å and degrees, and one atom of each site, with its Wyckoff position and fractional coordinates. Wave vectors and meshes refer to the primitive cell that was calculated, which isn't always the one printed. An atom's neighbours are those within 1.2 times the distance of its nearest, with each distance scaled by the two atoms' covalent radii, and any within the sum of those radii.

F1-1, one ordering of polymorph F1, has 48 atoms in the cell that was calculated.
This run has no steps of relaxation. Its structure:
P4/nmm (origin choice 1); a 3.448, b 3.448, c 106.591, α 90.0, β 90.0, γ 90.0
Lu 2c 0.000 0.500 0.093
Lu 2c 0.500 0.000 0.815
Lu 2c 0.500 0.000 0.946
Lu 2c 0.500 0.000 0.116
Lu 2c 0.000 0.500 0.838
Lu 2c 0.000 0.500 0.746
Lu 2c 0.500 0.000 0.678
Lu 2c 0.000 0.500 0.792
Lu 2c 0.500 0.000 0.724
Lu 2c 0.000 0.500 0.655
Lu 2c 0.500 0.000 0.861
Lu 2c 0.500 0.000 0.769
Lu 2c 0.000 0.500 0.701
Lu 2c 0.000 0.500 0.609
Lu 2c 0.500 0.000 0.476
Lu 2c 0.500 0.000 0.586
Lu 2c 0.000 0.500 0.368
Lu 2c 0.000 0.500 0.563
Nb 2c 0.500 0.000 0.036
Nb 2c 0.000 0.500 0.022
Nb 2c 0.000 0.500 0.993
Nb 2c 0.500 0.000 0.506
Tl 2c 0.500 0.000 0.074
Tl 2c 0.500 0.000 0.544
Lu has 12 or 13 neighbours at 3.12–3.46 Å; Nb has 9 to 14 neighbours at 2.77–3.45 Å (uncounted ones from 3.45); Tl has 8 neighbours at 3.20–3.21 Å.

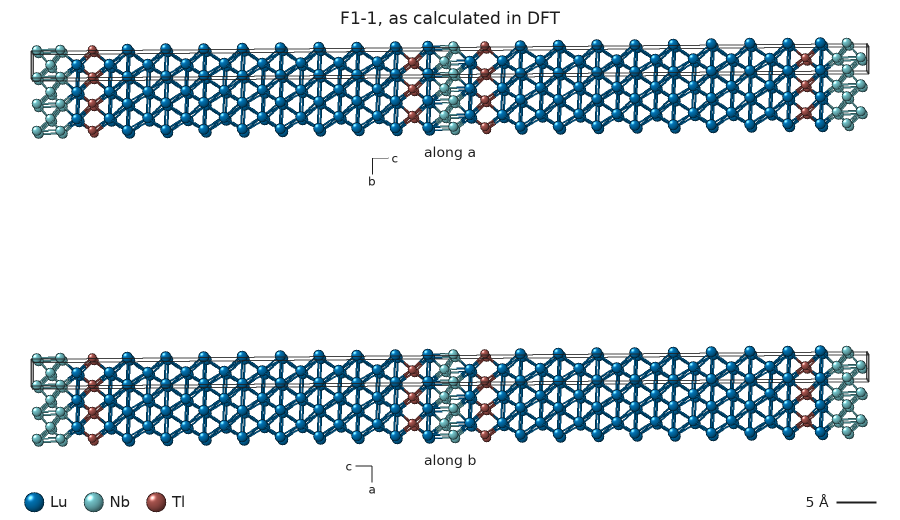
F1-1, unrelaxed in DFT, seen along a (above) and along b (below), with its conventional cell outlined.

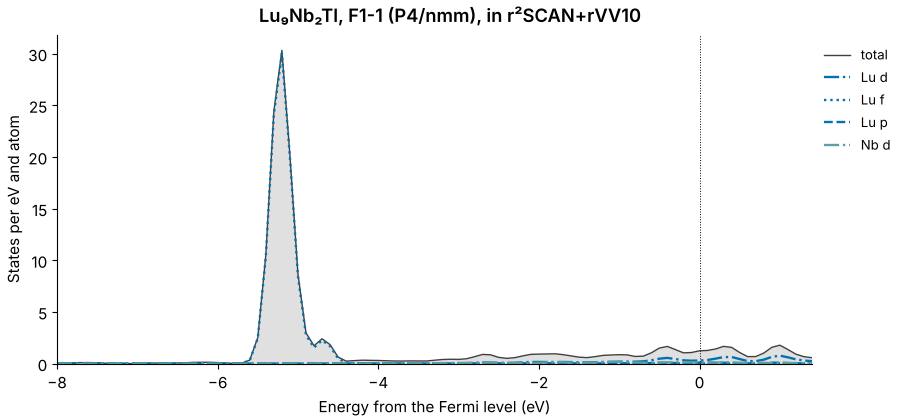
Density of states of F1-1, smeared by 0.1 eV. It is a metal. No bands along a path were calculated for this cell of 48 atoms.

F3-1, one ordering of polymorph F3, has 48 atoms in the cell that was calculated.
Its relaxation, from the learned potential's structure, with the volume in Å³/atom, the pressure in GPa, the largest force in eV/Å and the energy in meV/atom above the last step's:
26.170 -0.33 0.331 +0.06
25.650 +0.57 0.359 +1.30
26.947 -1.88 0.357 +4.34
26.170 -0.41 0.276 0.00
26.170 -0.39 0.374 0.00
The relaxation didn't finish. Its last structure:
Pm; a 4.789, b 4.788, c 54.788, α 90.0, β 90.0, γ 90.0
Lu 1b 0.251 0.500 0.790
Lu 1a 0.250 0.000 0.923
Lu 1a 0.249 0.000 0.389
Lu 1b 0.250 0.500 0.079
Lu 1a 0.251 0.000 0.836
Lu 1a 0.250 0.000 0.123
Lu 1a 0.251 0.000 0.746
Lu 1b 0.250 0.500 0.166
Lu 1b 0.249 0.500 0.519
Lu 1a 0.250 0.000 0.655
Lu 1a 0.249 0.000 0.209
Lu 1b 0.249 0.500 0.432
Lu 1a 0.249 0.000 0.564
Lu 1b 0.250 0.500 0.700
Lu 1b 0.250 0.500 0.256
Lu 1a 0.249 0.000 0.476
Lu 1b 0.250 0.500 0.610
Lu 1b 0.249 0.500 0.343
Lu 1a 0.751 0.000 0.792
Lu 1b 0.750 0.500 0.923
Lu 1b 0.749 0.500 0.386
Lu 1a 0.750 0.000 0.079
Lu 1b 0.751 0.500 0.836
Lu 1a 0.751 0.000 0.879
Lu 1b 0.751 0.500 0.746
Lu 1a 0.750 0.000 0.166
Lu 1b 0.750 0.500 0.299
Lu 1a 0.749 0.000 0.519
Lu 1b 0.750 0.500 0.655
Lu 1b 0.749 0.500 0.212
Lu 1a 0.749 0.000 0.432
Lu 1b 0.749 0.500 0.565
Lu 1a 0.750 0.000 0.700
Lu 1a 0.750 0.000 0.256
Lu 1a 0.750 0.000 0.610
Lu 1a 0.749 0.000 0.343
Nb 1b 0.250 0.500 0.959
Nb 1b 0.250 0.500 0.016
Nb 1a 0.250 0.000 0.986
Nb 1a 0.250 0.000 0.044
Nb 1a 0.750 0.000 0.958
Nb 1a 0.750 0.000 0.016
Nb 1b 0.750 0.500 0.986
Nb 1b 0.750 0.500 0.042
Tl 1b 0.251 0.500 0.879
Tl 1a 0.250 0.000 0.299
Tl 1b 0.750 0.500 0.123
Tl 1b 0.749 0.500 0.476
Lu has 12 or 13 neighbours at 3.07–3.49 Å; Nb has 9 to 13 neighbours at 2.80–3.46 Å (uncounted ones from 3.39); Tl has 12 neighbours at 3.37–3.39 Å.

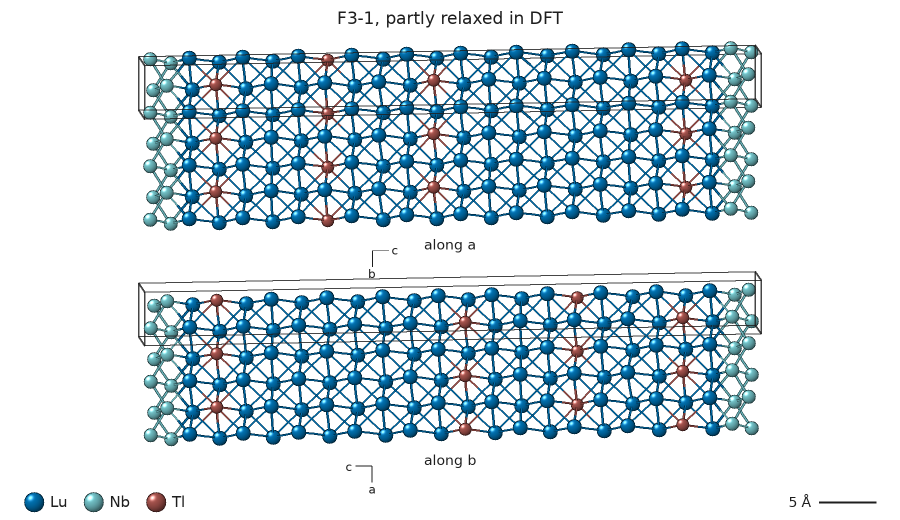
F3-1, partly relaxed in DFT, seen along a (above) and along b (below), with its conventional cell outlined.

Volume 26.17 Å³/atom. Energy 0.0 meV/atom above DFT's lowest, where the learned potential had +4.5 above its own lowest of these.
On the final k-mesh, 5×5×1, the largest force is 0.323 eV/Å.
It is a metal, with 1.272 states per eV and atom at the Fermi level, whose weight in the atoms' spheres is 65% Lu d, 18% Nb d and 10% Lu p.
The relaxation and the bands in r²SCAN+rVV10 took 40019 s on 30 CPU cores (Intel(R) Xeon(R) Processor), not counting earlier runs of it.
The density of states per eV and atom, smeared by 0.1 eV, against the energy in eV from the Fermi level. An orbital's share counts only what lies in the atoms' spheres. Energies with no states are left out. Columns: total, Nb d, Lu s, Lu p, Lu d, Lu f, Tl s.
-8.0: 0.06 0.00 0.01 0.00 0.00 0.00 0.02
-7.8: 0.11 0.00 0.01 0.00 0.00 0.00 0.04
-7.6: 0.10 0.00 0.01 0.00 0.00 0.00 0.04
-7.4: 0.07 0.00 0.00 0.00 0.00 0.00 0.03
-7.2: 0.25 0.00 0.01 0.01 0.01 0.00 0.11
-7.0: 0.17 0.00 0.00 0.00 0.01 0.00 0.07
-6.8: 0.06 0.00 0.00 0.00 0.00 0.00 0.03
-6.4: 0.01 0.00 0.00 0.00 0.00 0.00 0.00
-6.2: 0.01 0.00 0.00 0.00 0.00 0.00 0.00
-6.0: 0.07 0.00 0.01 0.00 0.00 0.03 0.00
-5.8: 1.81 0.00 0.01 0.00 0.00 1.77 0.00
-5.6: 4.04 0.00 0.02 0.00 0.00 3.93 0.00
-5.4: 8.01 0.00 0.02 0.00 0.00 7.90 0.00
-5.2: 20.71 0.00 0.02 0.00 0.01 20.52 0.00
-5.0: 11.83 0.00 0.02 0.00 0.00 11.70 0.00
-4.8: 5.94 0.00 0.02 0.00 0.00 5.81 0.00
-4.6: 0.67 0.00 0.04 0.01 0.00 0.47 0.00
-4.4: 0.28 0.00 0.05 0.01 0.01 0.00 0.01
-4.2: 0.25 0.00 0.05 0.01 0.01 0.00 0.00
-4.0: 0.21 0.00 0.04 0.01 0.01 0.00 0.00
-3.8: 0.28 0.01 0.05 0.01 0.01 0.00 0.00
-3.6: 0.41 0.03 0.06 0.01 0.02 0.00 0.01
-3.4: 0.39 0.05 0.04 0.01 0.02 0.00 0.00
-3.2: 0.43 0.05 0.05 0.01 0.03 0.00 0.00
-3.0: 0.56 0.06 0.07 0.02 0.04 0.00 0.00
-2.8: 0.62 0.07 0.07 0.02 0.05 0.00 0.00
-2.6: 0.59 0.07 0.07 0.02 0.06 0.00 0.00
-2.4: 0.70 0.09 0.08 0.02 0.09 0.00 0.00
-2.2: 0.75 0.11 0.07 0.02 0.10 0.00 0.00
-2.0: 0.60 0.04 0.06 0.02 0.11 0.00 0.00
-1.8: 0.61 0.05 0.05 0.02 0.12 0.00 0.00
-1.6: 0.75 0.11 0.05 0.02 0.14 0.00 0.00
-1.4: 0.90 0.17 0.04 0.03 0.16 0.00 0.00
-1.2: 0.85 0.11 0.03 0.03 0.18 0.01 0.00
-1.0: 0.97 0.11 0.02 0.04 0.23 0.01 0.00
-0.8: 0.98 0.10 0.02 0.04 0.26 0.01 0.00
-0.6: 1.16 0.12 0.02 0.04 0.36 0.01 0.00
-0.4: 1.17 0.14 0.02 0.04 0.36 0.01 0.00
-0.2: 1.03 0.14 0.01 0.05 0.30 0.01 0.00
0.0: 1.32 0.11 0.01 0.07 0.44 0.01 0.00
0.2: 1.38 0.12 0.01 0.06 0.50 0.01 0.00
0.4: 1.22 0.10 0.01 0.06 0.46 0.01 0.00
0.6: 1.09 0.08 0.01 0.05 0.43 0.01 0.00
0.8: 1.06 0.06 0.01 0.05 0.43 0.01 0.00
1.0: 1.07 0.04 0.01 0.05 0.46 0.02 0.00
1.2: 0.92 0.03 0.01 0.05 0.39 0.01 0.00
1.4: 0.94 0.04 0.01 0.04 0.43 0.01 0.00
1.6: 1.15 0.04 0.01 0.04 0.54 0.02 0.00
1.8: 0.71 0.05 0.01 0.02 0.36 0.01 0.00

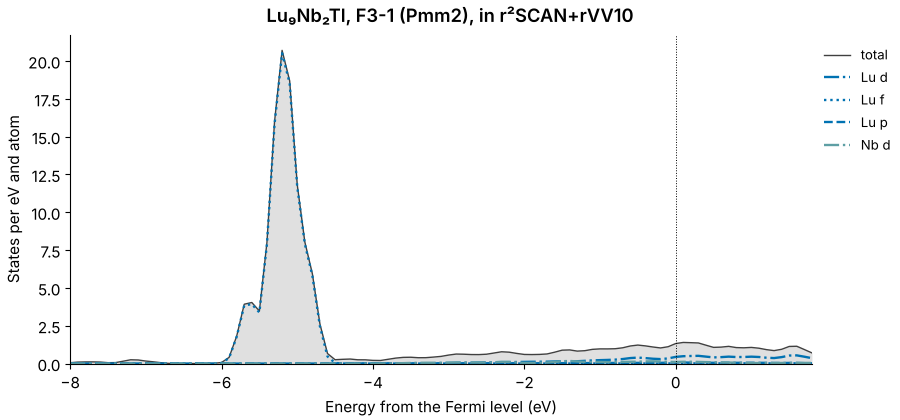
Density of states of F3-1, smeared by 0.1 eV. It is a metal. No bands along a path were calculated for this cell of 48 atoms.

F3-153, an ordering of polymorph F3, has 48 atoms in the cell that was calculated.
This run has no steps of relaxation. Its structure:
Pmm2; a 4.790, b 4.793, c 54.931, α 90.0, β 90.0, γ 90.0
Lu 1d 0.500 0.500 0.212
Lu 1c 0.500 0.000 0.078
Lu 1d 0.500 0.500 0.922
Lu 1c 0.500 0.000 0.168
Lu 1d 0.500 0.500 0.124
Lu 1c 0.500 0.000 0.256
Lu 1d 0.500 0.500 0.832
Lu 1c 0.500 0.000 0.699
Lu 1d 0.500 0.500 0.477
Lu 1c 0.500 0.000 0.788
Lu 1d 0.500 0.500 0.566
Lu 1c 0.500 0.000 0.433
Lu 1d 0.500 0.500 0.301
Lu 1c 0.500 0.000 0.522
Lu 1d 0.500 0.500 0.389
Lu 1d 0.500 0.500 0.655
Lu 1a 0.000 0.000 0.212
Lu 1b 0.000 0.500 0.078
Lu 1b 0.000 0.500 0.611
Lu 1a 0.000 0.000 0.922
Lu 1b 0.000 0.500 0.168
Lu 1b 0.000 0.500 0.876
Lu 1a 0.000 0.000 0.124
Lu 1b 0.000 0.500 0.256
Lu 1a 0.000 0.000 0.832
Lu 1b 0.000 0.500 0.700
Lu 1a 0.000 0.000 0.477
Lu 1b 0.000 0.500 0.345
Lu 1b 0.000 0.500 0.788
Lu 1a 0.000 0.000 0.566
Lu 1b 0.000 0.500 0.433
Lu 1a 0.000 0.000 0.301
Lu 1a 0.000 0.000 0.744
Lu 1b 0.000 0.500 0.522
Lu 1a 0.000 0.000 0.389
Lu 1a 0.000 0.000 0.655
Nb 1d 0.500 0.500 0.042
Nb 1d 0.500 0.500 0.985
Nb 1c 0.500 0.000 0.015
Nb 1c 0.500 0.000 0.958
Nb 1a 0.000 0.000 0.042
Nb 1a 0.000 0.000 0.985
Nb 1b 0.000 0.500 0.015
Nb 1b 0.000 0.500 0.958
Tl 1c 0.500 0.000 0.611
Tl 1c 0.500 0.000 0.876
Tl 1c 0.500 0.000 0.345
Tl 1d 0.500 0.500 0.744
Lu has 12 or 13 neighbours at 3.10–3.49 Å; Nb has 9 or 10 neighbours at 2.82–3.47 Å (uncounted ones from 3.39); Tl has 12 neighbours at 3.39–3.49 Å.

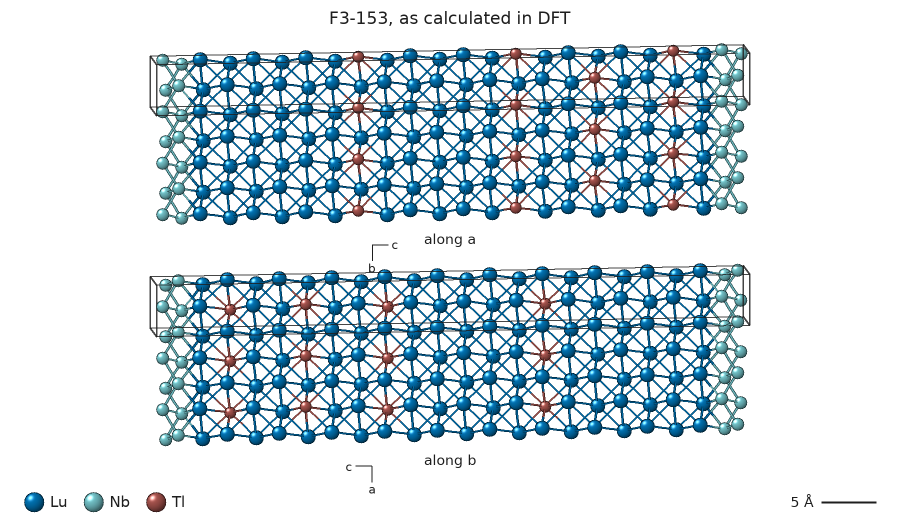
F3-153, unrelaxed in DFT, seen along a (above) and along b (below), with its conventional cell outlined.

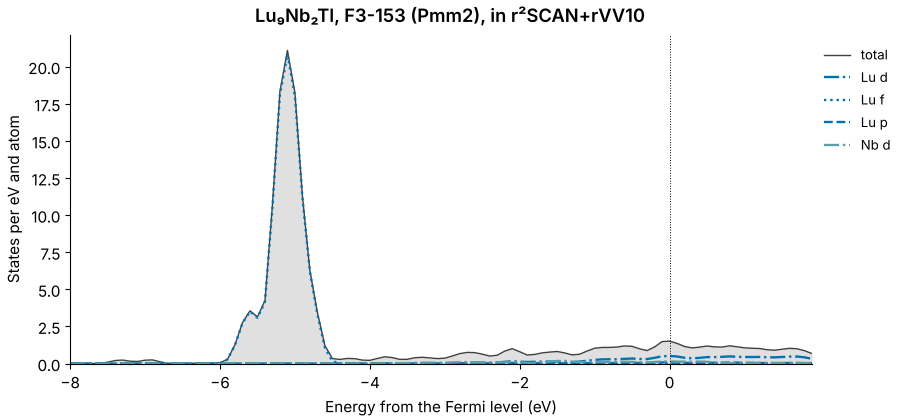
Density of states of F3-153, smeared by 0.1 eV. It is a metal. No bands along a path were calculated for this cell of 48 atoms.

F3-361, an ordering of polymorph F3, has 48 atoms in the cell that was calculated.
Its relaxation, from the learned potential's structure, with the volume in Å³/atom, the pressure in GPa, the largest force in eV/Å and the energy in meV/atom above the last step's:
26.274 -0.59 0.670 -0.10
26.274 -0.50 0.624 -0.02
25.752 +0.49 0.648 +0.47
26.274 -0.65 0.575 -0.29
26.274 -0.51 0.611 0.00
The relaxation didn't finish. Its last structure:
Pmm2; a 4.790, b 4.793, c 54.931, α 90.0, β 90.0, γ 90.0
Lu 1d 0.500 0.500 0.212
Lu 1c 0.500 0.000 0.078
Lu 1c 0.500 0.000 0.611
Lu 1d 0.500 0.500 0.922
Lu 1c 0.500 0.000 0.168
Lu 1c 0.500 0.000 0.876
Lu 1d 0.500 0.500 0.124
Lu 1c 0.500 0.000 0.256
Lu 1d 0.500 0.500 0.832
Lu 1c 0.500 0.000 0.699
Lu 1d 0.500 0.500 0.477
Lu 1c 0.500 0.000 0.788
Lu 1d 0.500 0.500 0.566
Lu 1c 0.500 0.000 0.433
Lu 1d 0.500 0.500 0.301
Lu 1d 0.500 0.500 0.744
Lu 1c 0.500 0.000 0.522
Lu 1d 0.500 0.500 0.389
Lu 1b 0.000 0.500 0.078
Lu 1b 0.000 0.500 0.611
Lu 1a 0.000 0.000 0.922
Lu 1b 0.000 0.500 0.168
Lu 1b 0.000 0.500 0.876
Lu 1a 0.000 0.000 0.124
Lu 1b 0.000 0.500 0.256
Lu 1a 0.000 0.000 0.832
Lu 1b 0.000 0.500 0.700
Lu 1b 0.000 0.500 0.345
Lu 1b 0.000 0.500 0.788
Lu 1a 0.000 0.000 0.566
Lu 1b 0.000 0.500 0.433
Lu 1a 0.000 0.000 0.301
Lu 1a 0.000 0.000 0.744
Lu 1b 0.000 0.500 0.522
Lu 1a 0.000 0.000 0.389
Lu 1a 0.000 0.000 0.655
Nb 1d 0.500 0.500 0.042
Nb 1d 0.500 0.500 0.985
Nb 1c 0.500 0.000 0.015
Nb 1c 0.500 0.000 0.958
Nb 1a 0.000 0.000 0.042
Nb 1a 0.000 0.000 0.985
Nb 1b 0.000 0.500 0.015
Nb 1b 0.000 0.500 0.958
Tl 1c 0.500 0.000 0.345
Tl 1d 0.500 0.500 0.655
Tl 1a 0.000 0.000 0.212
Tl 1a 0.000 0.000 0.477
Lu has 12 or 13 neighbours at 3.10–3.49 Å; Nb has 9 or 10 neighbours at 2.82–3.47 Å (uncounted ones from 3.39); Tl has 12 neighbours at 3.39–3.43 Å.

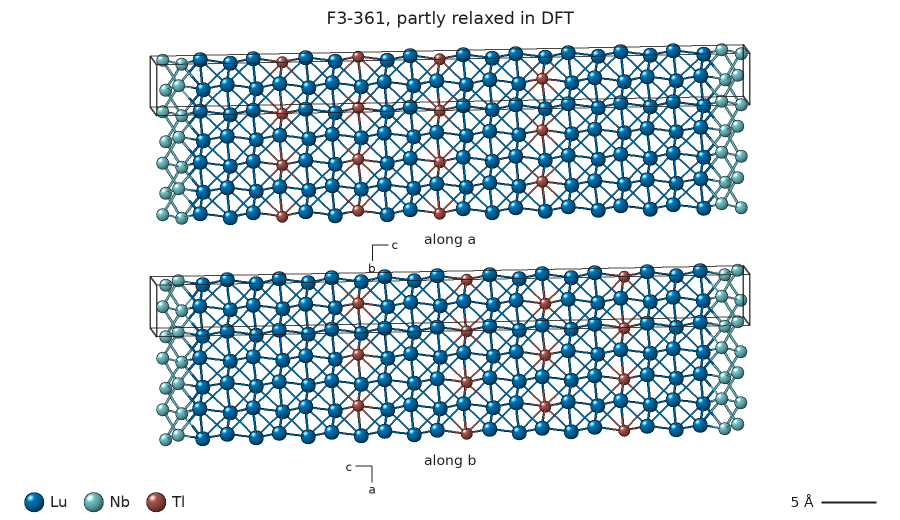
F3-361, partly relaxed in DFT, seen along a (above) and along b (below), with its conventional cell outlined.

Volume 26.27 Å³/atom. Energy +6.6 meV/atom above DFT's lowest, where the learned potential had +7.8 above its own lowest of these.
On the final k-mesh, 5×5×1, the largest force is 0.583 eV/Å.
It is a metal, with 1.251 states per eV and atom at the Fermi level, whose weight in the atoms' spheres is 64% Lu d, 18% Nb d and 10% Lu p.
The relaxation and the bands in r²SCAN+rVV10 took 28265 s on 30 CPU cores (AMD EPYC), not counting earlier runs of it.
The density of states per eV and atom, smeared by 0.1 eV, against the energy in eV from the Fermi level. An orbital's share counts only what lies in the atoms' spheres. Energies with no states are left out. Columns: total, Lu s, Lu p, Lu d, Lu f, Nb s, Nb d, Tl s, Tl p.
-8.0: 0.03 0.00 0.00 0.00 0.00 0.00 0.00 0.01 0.00
-7.8: 0.09 0.01 0.00 0.00 0.00 0.00 0.00 0.03 0.00
-7.6: 0.11 0.01 0.00 0.00 0.00 0.00 0.00 0.04 0.00
-7.4: 0.07 0.00 0.00 0.00 0.00 0.00 0.00 0.02 0.00
-7.2: 0.14 0.01 0.00 0.00 0.00 0.00 0.00 0.06 0.00
-7.0: 0.25 0.01 0.01 0.01 0.00 0.00 0.00 0.11 0.00
-6.8: 0.12 0.00 0.00 0.01 0.00 0.00 0.00 0.06 0.00
-6.6: 0.02 0.00 0.00 0.00 0.00 0.00 0.00 0.01 0.00
-6.4: 0.01 0.00 0.00 0.00 0.00 0.00 0.00 0.00 0.00
-6.2: 0.01 0.00 0.00 0.00 0.00 0.00 0.00 0.00 0.00
-6.0: 0.04 0.01 0.00 0.00 0.01 0.01 0.00 0.00 0.00
-5.8: 1.17 0.01 0.00 0.00 1.12 0.01 0.00 0.00 0.00
-5.6: 4.37 0.02 0.00 0.00 4.28 0.01 0.00 0.00 0.00
-5.4: 4.31 0.02 0.00 0.00 4.22 0.01 0.00 0.00 0.00
-5.2: 22.77 0.02 0.00 0.01 22.58 0.01 0.00 0.00 0.00
-5.0: 13.33 0.02 0.00 0.01 13.18 0.01 0.00 0.00 0.00
-4.8: 6.07 0.02 0.00 0.00 5.93 0.02 0.00 0.00 0.00
-4.6: 1.19 0.04 0.01 0.00 1.01 0.02 0.00 0.00 0.00
-4.4: 0.24 0.05 0.01 0.01 0.01 0.02 0.00 0.01 0.00
-4.2: 0.28 0.06 0.01 0.01 0.00 0.01 0.00 0.01 0.01
-4.0: 0.24 0.05 0.01 0.01 0.00 0.02 0.00 0.00 0.01
-3.8: 0.28 0.04 0.01 0.01 0.00 0.03 0.02 0.00 0.01
-3.6: 0.42 0.06 0.01 0.02 0.00 0.04 0.04 0.00 0.01
-3.4: 0.41 0.04 0.01 0.02 0.00 0.05 0.06 0.00 0.01
-3.2: 0.43 0.05 0.01 0.03 0.00 0.03 0.06 0.00 0.01
-3.0: 0.58 0.07 0.02 0.05 0.00 0.04 0.07 0.01 0.01
-2.8: 0.62 0.07 0.02 0.05 0.00 0.04 0.07 0.00 0.01
-2.6: 0.55 0.06 0.02 0.06 0.00 0.02 0.07 0.00 0.01
-2.4: 0.75 0.08 0.02 0.09 0.00 0.03 0.11 0.00 0.01
-2.2: 0.63 0.06 0.02 0.08 0.00 0.02 0.10 0.00 0.01
-2.0: 0.62 0.07 0.02 0.12 0.00 0.01 0.04 0.00 0.02
-1.8: 0.70 0.06 0.02 0.13 0.00 0.00 0.07 0.00 0.02
-1.6: 0.75 0.04 0.02 0.13 0.00 0.00 0.14 0.00 0.01
-1.4: 0.84 0.04 0.03 0.16 0.00 0.00 0.14 0.00 0.01
-1.2: 0.71 0.03 0.03 0.16 0.00 0.00 0.09 0.00 0.02
-1.0: 0.98 0.02 0.04 0.22 0.01 0.01 0.11 0.00 0.04
-0.8: 1.07 0.02 0.04 0.28 0.01 0.01 0.12 0.00 0.04
-0.6: 1.20 0.02 0.05 0.36 0.01 0.01 0.12 0.00 0.03
-0.4: 1.10 0.02 0.04 0.35 0.01 0.01 0.13 0.00 0.01
-0.2: 1.20 0.02 0.05 0.38 0.01 0.01 0.13 0.00 0.01
0.0: 1.24 0.01 0.07 0.40 0.01 0.01 0.11 0.00 0.01
0.2: 1.32 0.01 0.06 0.47 0.01 0.01 0.12 0.00 0.01
0.4: 1.20 0.01 0.05 0.45 0.01 0.00 0.11 0.00 0.01
0.6: 1.11 0.01 0.06 0.43 0.01 0.00 0.07 0.00 0.01
0.8: 1.02 0.01 0.05 0.41 0.01 0.00 0.06 0.00 0.01
1.0: 1.08 0.01 0.05 0.47 0.02 0.00 0.04 0.00 0.01
1.2: 1.06 0.01 0.05 0.45 0.02 0.00 0.04 0.00 0.01
1.4: 0.91 0.01 0.04 0.40 0.01 0.00 0.03 0.00 0.00
1.6: 0.93 0.01 0.04 0.45 0.01 0.00 0.04 0.00 0.00
1.8: 0.77 0.01 0.02 0.40 0.01 0.00 0.04 0.00 0.00

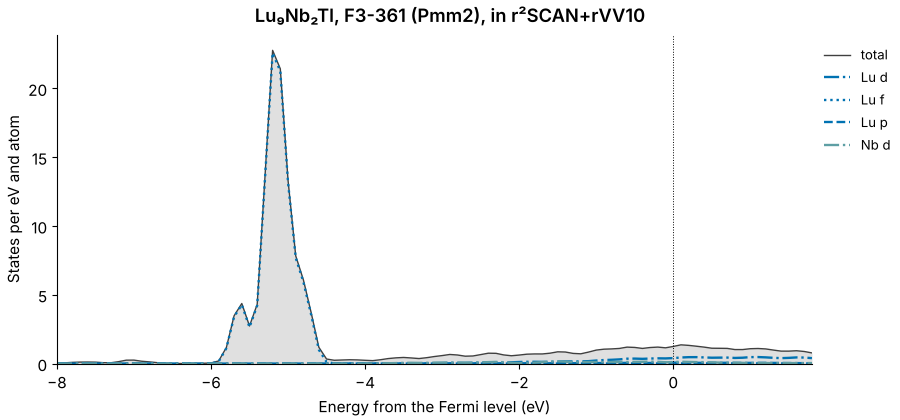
Density of states of F3-361, smeared by 0.1 eV. It is a metal. No bands along a path were calculated for this cell of 48 atoms.

F3-558, an ordering of polymorph F3, has 48 atoms in the cell that was calculated.
Its relaxation, from the learned potential's structure, with the volume in Å³/atom, the pressure in GPa, the largest force in eV/Å and the energy in meV/atom above the last step's:
26.274 -0.39 0.932 -0.07
25.752 +0.54 1.005 0.00
26.274 -0.43 1.001 -0.30
25.752 +0.49 1.066 -0.03
26.274 -0.49 0.984 -0.38
26.274 -0.39 1.058 -0.15
25.752 +0.61 0.998 0.00
The relaxation didn't finish. Its last structure:
Pmm2; a 4.790, b 4.793, c 54.931, α 90.0, β 90.0, γ 90.0
Lu 1d 0.500 0.500 0.212
Lu 1c 0.500 0.000 0.078
Lu 1c 0.500 0.000 0.611
Lu 1d 0.500 0.500 0.922
Lu 1c 0.500 0.000 0.168
Lu 1c 0.500 0.000 0.876
Lu 1d 0.500 0.500 0.124
Lu 1d 0.500 0.500 0.832
Lu 1c 0.500 0.000 0.699
Lu 1d 0.500 0.500 0.477
Lu 1c 0.500 0.000 0.345
Lu 1c 0.500 0.000 0.788
Lu 1d 0.500 0.500 0.566
Lu 1c 0.500 0.000 0.433
Lu 1d 0.500 0.500 0.301
Lu 1d 0.500 0.500 0.744
Lu 1c 0.500 0.000 0.522
Lu 1d 0.500 0.500 0.389
Lu 1d 0.500 0.500 0.655
Lu 1a 0.000 0.000 0.212
Lu 1b 0.000 0.500 0.078
Lu 1b 0.000 0.500 0.611
Lu 1a 0.000 0.000 0.922
Lu 1b 0.000 0.500 0.168
Lu 1b 0.000 0.500 0.876
Lu 1a 0.000 0.000 0.832
Lu 1b 0.000 0.500 0.700
Lu 1a 0.000 0.000 0.477
Lu 1b 0.000 0.500 0.345
Lu 1b 0.000 0.500 0.788
Lu 1a 0.000 0.000 0.566
Lu 1b 0.000 0.500 0.433
Lu 1a 0.000 0.000 0.301
Lu 1b 0.000 0.500 0.522
Lu 1a 0.000 0.000 0.389
Lu 1a 0.000 0.000 0.655
Nb 1d 0.500 0.500 0.042
Nb 1d 0.500 0.500 0.985
Nb 1c 0.500 0.000 0.015
Nb 1c 0.500 0.000 0.958
Nb 1a 0.000 0.000 0.042
Nb 1a 0.000 0.000 0.985
Nb 1b 0.000 0.500 0.015
Nb 1b 0.000 0.500 0.958
Tl 1c 0.500 0.000 0.256
Tl 1a 0.000 0.000 0.124
Tl 1b 0.000 0.500 0.256
Tl 1a 0.000 0.000 0.744
Lu has 12 or 13 neighbours at 3.10–3.49 Å; Nb has 9 or 10 neighbours at 2.82–3.47 Å (uncounted ones from 3.39); Tl has 12 neighbours at 3.39–3.47 Å.

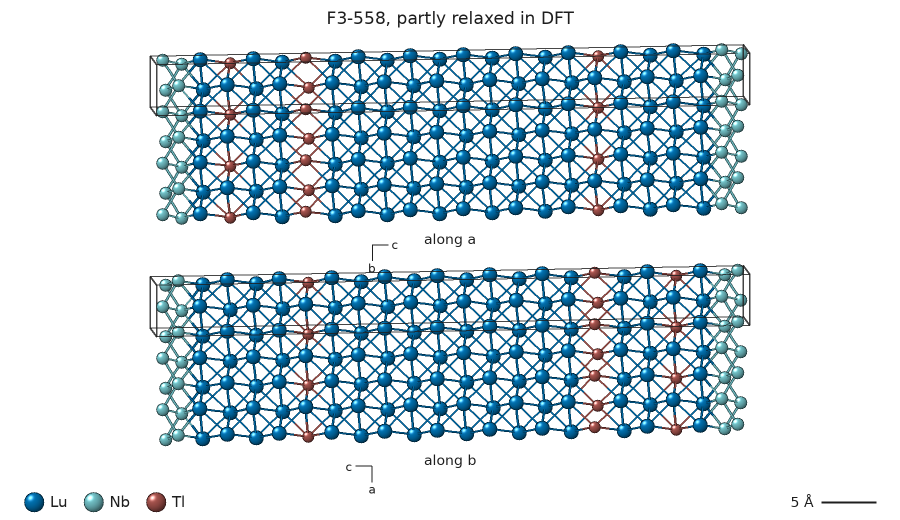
F3-558, partly relaxed in DFT, seen along a (above) and along b (below), with its conventional cell outlined.

Volume 26.27 Å³/atom. Energy +19.6 meV/atom above DFT's lowest, where the learned potential had +8.9 above its own lowest of these.
On the final k-mesh, 5×5×1, the largest force is 1.005 eV/Å.
It is a metal, with 1.363 states per eV and atom at the Fermi level, whose weight in the atoms' spheres is 64% Lu d, 17% Nb d and 11% Lu p.
The relaxation and the bands in r²SCAN+rVV10 took 34576 s on 30 CPU cores (AMD EPYC), not counting earlier runs of it.
The density of states per eV and atom, smeared by 0.1 eV, against the energy in eV from the Fermi level. An orbital's share counts only what lies in the atoms' spheres. Energies with no states are left out. Columns: total, Lu s, Lu p, Lu d, Lu f, Nb d, Tl s.
-8.0: 0.02 0.00 0.00 0.00 0.00 0.00 0.01
-7.8: 0.08 0.01 0.00 0.00 0.00 0.00 0.03
-7.6: 0.10 0.01 0.00 0.00 0.00 0.00 0.04
-7.4: 0.04 0.00 0.00 0.00 0.00 0.00 0.02
-7.2: 0.10 0.00 0.00 0.00 0.00 0.00 0.04
-7.0: 0.11 0.00 0.00 0.00 0.00 0.00 0.05
-6.8: 0.08 0.00 0.00 0.00 0.00 0.00 0.04
-6.6: 0.03 0.00 0.00 0.00 0.00 0.00 0.01
-6.4: 0.07 0.00 0.00 0.00 0.00 0.00 0.03
-6.2: 0.06 0.00 0.00 0.00 0.00 0.00 0.02
-6.0: 0.15 0.01 0.00 0.00 0.09 0.00 0.00
-5.8: 1.78 0.01 0.00 0.00 1.72 0.00 0.00
-5.6: 1.38 0.02 0.00 0.00 1.28 0.00 0.00
-5.4: 7.29 0.02 0.00 0.00 7.16 0.00 0.01
-5.2: 15.74 0.02 0.00 0.01 15.59 0.00 0.01
-5.0: 19.89 0.02 0.00 0.01 19.68 0.00 0.01
-4.8: 6.43 0.03 0.00 0.00 6.26 0.00 0.01
-4.6: 0.56 0.04 0.01 0.00 0.35 0.00 0.00
-4.4: 0.23 0.05 0.01 0.01 0.00 0.00 0.00
-4.2: 0.21 0.04 0.01 0.01 0.00 0.00 0.00
-4.0: 0.22 0.04 0.01 0.01 0.00 0.00 0.01
-3.8: 0.25 0.04 0.01 0.01 0.00 0.02 0.00
-3.6: 0.41 0.06 0.01 0.02 0.00 0.04 0.00
-3.4: 0.43 0.05 0.01 0.02 0.00 0.06 0.00
-3.2: 0.49 0.06 0.02 0.03 0.00 0.06 0.00
-3.0: 0.53 0.06 0.02 0.04 0.00 0.06 0.00
-2.8: 0.56 0.06 0.02 0.05 0.00 0.07 0.00
-2.6: 0.54 0.06 0.02 0.06 0.00 0.07 0.00
-2.4: 0.88 0.10 0.03 0.11 0.00 0.11 0.00
-2.2: 0.70 0.07 0.02 0.10 0.00 0.09 0.00
-2.0: 0.55 0.05 0.02 0.11 0.00 0.04 0.00
-1.8: 0.71 0.06 0.02 0.14 0.00 0.08 0.00
-1.6: 0.82 0.05 0.02 0.14 0.00 0.15 0.00
-1.4: 0.78 0.04 0.02 0.14 0.00 0.14 0.00
-1.2: 0.80 0.03 0.03 0.17 0.00 0.10 0.00
-1.0: 0.89 0.02 0.03 0.21 0.01 0.10 0.00
-0.8: 0.96 0.02 0.04 0.25 0.01 0.12 0.00
-0.6: 1.22 0.02 0.05 0.38 0.01 0.12 0.00
-0.4: 1.19 0.02 0.05 0.38 0.01 0.13 0.00
-0.2: 1.06 0.01 0.05 0.32 0.01 0.12 0.00
0.0: 1.46 0.01 0.08 0.48 0.01 0.12 0.00
0.2: 1.31 0.01 0.07 0.44 0.01 0.12 0.00
0.4: 1.12 0.01 0.06 0.40 0.01 0.10 0.00
0.6: 1.07 0.01 0.05 0.42 0.01 0.07 0.00
0.8: 1.03 0.01 0.05 0.43 0.01 0.06 0.00
1.0: 1.04 0.01 0.05 0.46 0.02 0.03 0.00
1.2: 1.00 0.01 0.05 0.42 0.02 0.04 0.00
1.4: 0.94 0.01 0.04 0.41 0.01 0.04 0.00
1.6: 0.99 0.01 0.03 0.47 0.02 0.05 0.00
1.8: 0.63 0.01 0.02 0.29 0.01 0.05 0.00

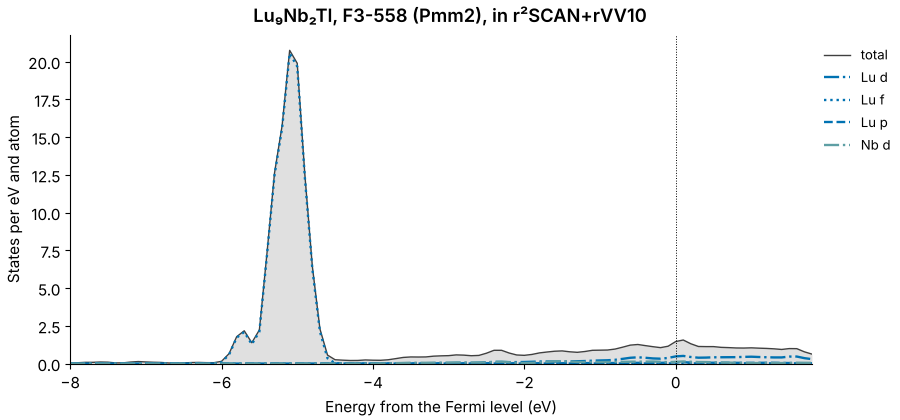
Density of states of F3-558, smeared by 0.1 eV. It is a metal. No bands along a path were calculated for this cell of 48 atoms.

S87, an ordered state, has 48 atoms in the cell that was calculated.
This run has no steps of relaxation. Its structure:
Cm; a 4.900, b 4.900, c 105.889, α 90.0, β 90.0, γ 90.0
Lu 2a 0.199 0.000 0.957
Lu 2a 0.699 0.000 0.888
Lu 2a 0.196 0.000 0.669
Lu 2a 0.198 0.000 0.800
Lu 2a 0.699 0.000 0.935
Lu 2a 0.199 0.000 0.839
Lu 2a 0.698 0.000 0.777
Lu 2a 0.199 0.000 0.912
Lu 2a 0.198 0.000 0.754
Lu 2a 0.697 0.000 0.692
Lu 2a 0.695 0.000 0.600
Lu 2a 0.193 0.000 0.532
Lu 2a 0.697 0.000 0.731
Lu 2a 0.696 0.000 0.646
Lu 2a 0.194 0.000 0.577
Lu 2a 0.693 0.000 0.508
Lu 2a 0.195 0.000 0.623
Lu 2a 0.694 0.000 0.554
Lu 2a 0.193 0.000 0.413
Lu 2a 0.693 0.000 0.389
Lu 2a 0.696 0.000 0.157
Lu 2a 0.193 0.000 0.459
Lu 2a 0.195 0.000 0.226
Lu 2a 0.194 0.000 0.310
Lu 2a 0.693 0.000 0.435
Lu 2a 0.194 0.000 0.271
Lu 2a 0.196 0.000 0.180
Lu 2a 0.198 0.000 0.088
Lu 2a 0.699 0.000 0.019
Lu 2a 0.694 0.000 0.249
Lu 2a 0.197 0.000 0.134
Lu 2a 0.698 0.000 0.065
Lu 2a 0.199 0.000 0.997
Lu 2a 0.695 0.000 0.203
Lu 2a 0.697 0.000 0.111
Lu 2a 0.199 0.000 0.042
Nb 2a 0.199 0.000 0.870
Nb 2a 0.699 0.000 0.857
Nb 2a 0.693 0.000 0.477
Nb 2a 0.694 0.000 0.328
Nb 2a 0.193 0.000 0.371
Nb 2a 0.693 0.000 0.357
Nb 2a 0.193 0.000 0.342
Nb 2a 0.193 0.000 0.489
Tl 2a 0.699 0.000 0.820
Tl 2a 0.699 0.000 0.977
Tl 2a 0.197 0.000 0.712
Tl 2a 0.694 0.000 0.291
Lu has 12 or 13 neighbours at 3.11–4.12 Å (uncounted ones from 4.11); Nb has 9 or 10 neighbours at 2.76–3.35 Å; Tl has 8 neighbours at 3.19–3.21 Å.

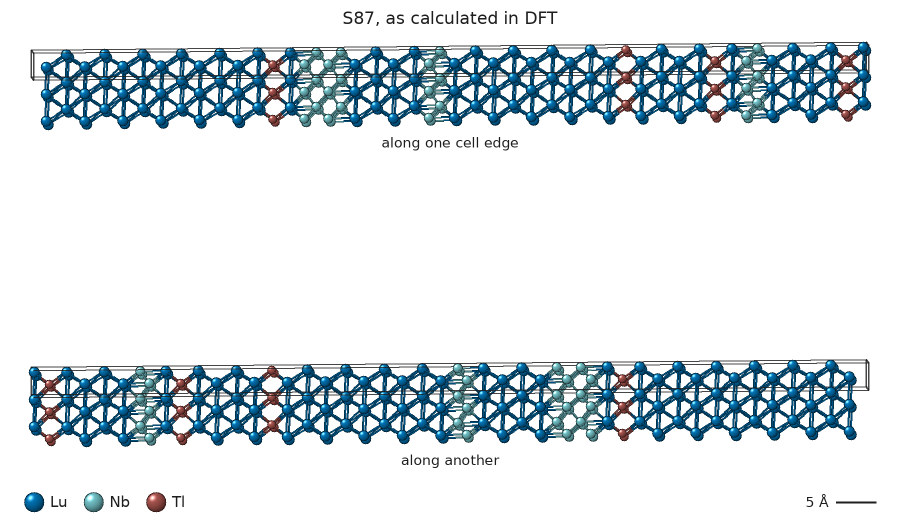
S87, unrelaxed in DFT, seen along one cell edge (above) and along another (below), with its smallest cell outlined.

Volume 26.49 Å³/atom. Energy +16.3 meV/atom above DFT's lowest, where the learned potential had +11.3 above its own lowest of these.
On the final k-mesh, 4×4×1, the largest force is 0.543 eV/Å.
It is a metal, with 1.230 states per eV and atom at the Fermi level, whose weight in the atoms' spheres is 58% Lu d, 21% Nb d, 12% Lu p and 3% Tl p.
The run in r²SCAN+rVV10 took 31643 s on 30 CPU cores (AMD EPYC), not counting earlier runs of it.
The density of states per eV and atom, smeared by 0.1 eV, against the energy in eV from the Fermi level. An orbital's share counts only what lies in the atoms' spheres. Energies with no states are left out. Columns: total, Nb s, Nb d, Lu s, Lu p, Lu d, Lu f, Tl s.
-7.8: 0.07 0.00 0.00 0.00 0.00 0.00 0.00 0.03
-7.6: 0.11 0.00 0.00 0.00 0.00 0.00 0.00 0.05
-7.4: 0.02 0.00 0.00 0.00 0.00 0.00 0.00 0.01
-7.0: 0.02 0.00 0.00 0.00 0.00 0.00 0.00 0.01
-6.8: 0.05 0.00 0.00 0.00 0.00 0.00 0.00 0.03
-6.6: 0.04 0.00 0.00 0.00 0.00 0.00 0.00 0.02
-6.4: 0.09 0.00 0.00 0.01 0.00 0.00 0.00 0.03
-6.2: 0.15 0.00 0.00 0.01 0.00 0.01 0.01 0.05
-6.0: 0.07 0.00 0.00 0.01 0.00 0.00 0.00 0.02
-5.8: 0.04 0.00 0.00 0.01 0.00 0.00 0.01 0.00
-5.6: 1.41 0.00 0.00 0.01 0.00 0.00 1.37 0.00
-5.4: 12.21 0.00 0.00 0.02 0.00 0.00 12.07 0.01
-5.2: 23.16 0.01 0.00 0.04 0.00 0.01 22.87 0.00
-5.0: 10.88 0.01 0.00 0.04 0.00 0.01 10.65 0.01
-4.8: 4.56 0.02 0.00 0.03 0.00 0.00 4.37 0.01
-4.6: 1.02 0.02 0.00 0.03 0.00 0.00 0.88 0.01
-4.4: 0.19 0.02 0.00 0.04 0.01 0.00 0.01 0.00
-4.2: 0.30 0.02 0.00 0.06 0.01 0.01 0.00 0.00
-4.0: 0.31 0.02 0.00 0.06 0.01 0.01 0.00 0.00
-3.8: 0.26 0.02 0.01 0.05 0.01 0.01 0.00 0.00
-3.6: 0.25 0.02 0.03 0.03 0.01 0.01 0.00 0.00
-3.4: 0.27 0.02 0.03 0.04 0.01 0.01 0.00 0.00
-3.2: 0.37 0.02 0.05 0.04 0.01 0.02 0.00 0.00
-3.0: 0.44 0.03 0.05 0.04 0.01 0.03 0.00 0.00
-2.8: 0.68 0.05 0.07 0.08 0.02 0.07 0.00 0.00
-2.6: 0.78 0.04 0.09 0.09 0.02 0.09 0.00 0.00
-2.4: 0.66 0.04 0.11 0.06 0.02 0.07 0.00 0.00
-2.2: 0.69 0.02 0.08 0.06 0.02 0.10 0.00 0.00
-2.0: 0.96 0.02 0.10 0.08 0.03 0.16 0.00 0.00
-1.8: 0.76 0.01 0.08 0.07 0.03 0.14 0.00 0.00
-1.6: 0.71 0.01 0.09 0.05 0.02 0.14 0.00 0.00
-1.4: 0.68 0.01 0.11 0.03 0.02 0.12 0.00 0.00
-1.2: 0.81 0.01 0.16 0.03 0.03 0.15 0.00 0.00
-1.0: 0.88 0.01 0.15 0.02 0.03 0.19 0.01 0.00
-0.8: 0.87 0.00 0.12 0.01 0.03 0.23 0.00 0.00
-0.6: 1.12 0.01 0.09 0.01 0.05 0.35 0.01 0.00
-0.4: 1.25 0.01 0.09 0.01 0.06 0.40 0.01 0.00
-0.2: 1.20 0.00 0.13 0.01 0.05 0.36 0.01 0.00
0.0: 1.19 0.00 0.13 0.01 0.07 0.32 0.01 0.00
0.2: 1.42 0.00 0.10 0.01 0.09 0.47 0.01 0.00
0.4: 1.28 0.00 0.07 0.01 0.06 0.52 0.02 0.00
0.6: 1.15 0.00 0.13 0.01 0.04 0.41 0.01 0.00
0.8: 1.17 0.00 0.08 0.01 0.05 0.44 0.02 0.01
1.0: 1.34 0.00 0.05 0.01 0.06 0.57 0.02 0.00
1.2: 0.92 0.00 0.04 0.01 0.04 0.40 0.01 0.00
1.4: 0.63 0.00 0.03 0.01 0.02 0.28 0.01 0.00
1.6: 0.51 0.00 0.02 0.01 0.02 0.22 0.01 0.00

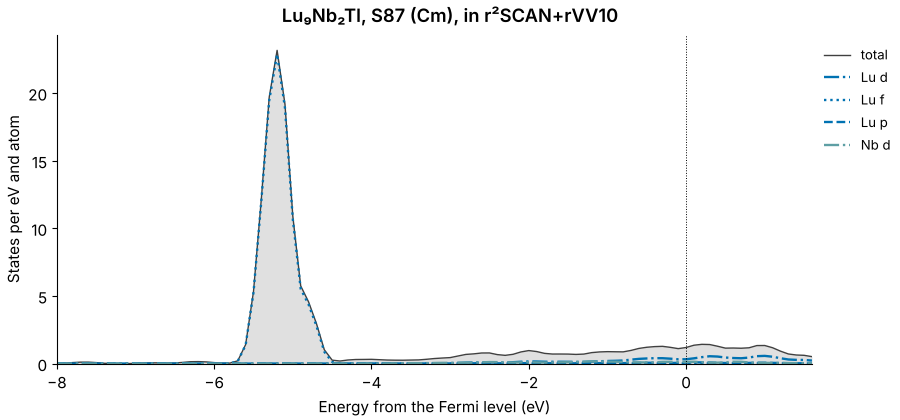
Density of states of S87, smeared by 0.1 eV. It is a metal. No bands along a path were calculated for this cell of 48 atoms.
